# Powder patterns and thermal motion: KRb3Ca6Au2F18, polymorph S23

DFT here is VASP in r²SCAN+rVV10.

The nominal charges in KRb3Ca6Au2F18 are K +1, Rb +1, Ca +2, Au +1 and F -1.

The phonons here are calculated in the learned interatomic potential that was used for the structure search.

A powder pattern is how a laboratory would recognise the phase. The lines' places follow from the cell by Bragg's law, λ = 2d sin θ, and their strengths from the structure factor F = Σ f·exp(−2π² g·U·g)·exp(2πi g·r), summed over the atoms. Here g is the reciprocal vector of length 1/d, r an atom's place, U its tensor of mean square displacements, and f its scattering strength. For X-rays f starts at the atomic number and falls with sin θ/λ, and for neutrons it's a fixed length, which doesn't grow with the atomic number. Both come from standard tables for neutral, natural atoms. The wavelength is set to λ = 1.5406 Å (copper Kα₁) throughout.

Polymorph S23's values are those of ordering S23 (Pm, 60 atoms) alone. It stands for 100% of the weight at 300 K, which is its own and that of any other orderings that weren't calculated and are assigned to it. It is periodic, so disorder among the sites isn't included.

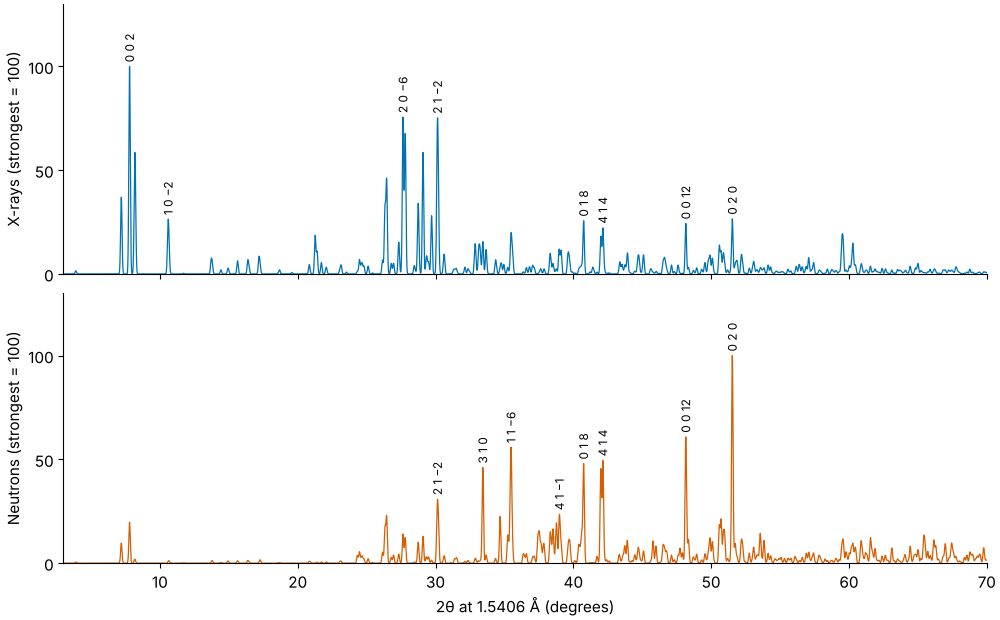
The calculated powder pattern of S23, for X-rays (top) and neutrons (bottom). Lines are given a full width of 0.12°, and some strong peaks are labelled, in the conventional cell of S23, by the reflection that adds the most at their top.

## Polymorph S23

DFT's static cell, in Pm, has a = 12.170, b = 3.525 and c = 22.485 Å, with α = 90.0°, β = 90.4° and γ = 90.0°. The thermal strain comes from the learned potential's phonons in twelve strained cells. To first order it is the elastic compliance times Σ E·γ/V, where E is a mode's energy with its zero-point part, γ its Grüneisen tensor and V the volume. At 300 K that gives 0.81%, 0.55% and 0.76% along a, b and c. The cell then has a = 12.268, b = 3.544 and c = 22.656 Å, with α = 90.0°, β = 90.4° and γ = 90.0°, which is 2.1% larger in volume. The fractional coordinates are left as DFT's.

### Thermal motion

An atom of mass m has U = Σ E·e·e*/(m·ω²), averaged over the mesh's wave vectors and summed over the branches, where E is a mode's energy with its zero-point part and e the atom's part of its eigenvector. These come from the learned potential's harmonic phonons, on a mesh of 18×6×2. A finite mesh misses a little of the longest waves' motion. At 300 K the distinct sites have the following, in Å², with B = 8π²U for the mean.

| Element and Wyckoff letter | x | y | z | Least U | Middle | Greatest | Mean U | B |
| --- | --- | --- | --- | --- | --- | --- | --- | --- |
| F b | 0.5280 | 0.5000 | 0.4649 | 0.0141 | 0.0156 | 0.0163 | 0.0153 | 1.21 |
| F b | 0.8921 | 0.5000 | 0.4751 | 0.0132 | 0.0159 | 0.0367 | 0.0219 | 1.73 |
| F b | 0.6120 | 0.5000 | 0.3172 | 0.0108 | 0.0124 | 0.0132 | 0.0121 | 0.96 |
| F b | 0.8719 | 0.5000 | 0.1333 | 0.0093 | 0.0117 | 0.0240 | 0.0150 | 1.18 |
| F a | 0.0522 | 0.0000 | 0.1706 | 0.0113 | 0.0130 | 0.0132 | 0.0125 | 0.98 |
| F b | 0.8507 | 0.5000 | 0.3299 | 0.0098 | 0.0121 | 0.0489 | 0.0236 | 1.86 |
| F a | 0.7553 | 0.0000 | 0.0421 | 0.0082 | 0.0112 | 0.0232 | 0.0142 | 1.12 |
| F b | 0.4062 | 0.5000 | 0.1374 | 0.0134 | 0.0145 | 0.0319 | 0.0200 | 1.58 |
| F a | 0.0580 | 0.0000 | 0.2900 | 0.0100 | 0.0122 | 0.0174 | 0.0132 | 1.04 |
| F b | 0.3502 | 0.5000 | 0.3364 | 0.0117 | 0.0120 | 0.0299 | 0.0179 | 1.41 |
| F a | 0.6342 | 0.0000 | 0.2273 | 0.0095 | 0.0099 | 0.0104 | 0.0099 | 0.79 |
| F b | 0.2039 | 0.5000 | 0.2371 | 0.0107 | 0.0126 | 0.0184 | 0.0139 | 1.10 |
| F a | 0.4060 | 0.0000 | 0.2419 | 0.0089 | 0.0104 | 0.0290 | 0.0161 | 1.27 |
| F b | 0.1861 | 0.5000 | 0.0625 | 0.0178 | 0.0249 | 0.0291 | 0.0239 | 1.89 |
| F b | 0.1536 | 0.5000 | 0.3821 | 0.0211 | 0.0242 | 0.0648 | 0.0367 | 2.90 |
| F a | 0.8555 | 0.0000 | 0.2315 | 0.0094 | 0.0106 | 0.0287 | 0.0162 | 1.28 |
| F a | 0.7167 | 0.0000 | 0.4125 | 0.0081 | 0.0119 | 0.0305 | 0.0168 | 1.33 |
| F b | 0.6378 | 0.5000 | 0.1406 | 0.0095 | 0.0110 | 0.0151 | 0.0118 | 0.94 |
| F b | 0.5602 | 0.5000 | 0.9793 | 0.0133 | 0.0161 | 0.0392 | 0.0229 | 1.81 |
| F b | 0.9250 | 0.5000 | 0.9725 | 0.0139 | 0.0155 | 0.0159 | 0.0151 | 1.19 |
| F b | 0.6061 | 0.5000 | 0.8278 | 0.0102 | 0.0125 | 0.0547 | 0.0258 | 2.04 |
| F b | 0.8154 | 0.5000 | 0.6404 | 0.0096 | 0.0105 | 0.0149 | 0.0116 | 0.92 |
| F b | 0.0382 | 0.5000 | 0.6354 | 0.0130 | 0.0145 | 0.0346 | 0.0207 | 1.64 |
| F b | 0.8455 | 0.5000 | 0.8170 | 0.0105 | 0.0124 | 0.0135 | 0.0121 | 0.96 |
| F a | 0.6989 | 0.0000 | 0.5396 | 0.0084 | 0.0115 | 0.0221 | 0.0140 | 1.11 |
| F a | 0.4105 | 0.0000 | 0.6675 | 0.0120 | 0.0131 | 0.0133 | 0.0128 | 1.01 |
| F a | 0.0499 | 0.0000 | 0.7393 | 0.0090 | 0.0108 | 0.0294 | 0.0164 | 1.30 |
| F b | 0.1216 | 0.5000 | 0.8311 | 0.0108 | 0.0115 | 0.0347 | 0.0190 | 1.50 |
| F a | 0.6025 | 0.0000 | 0.7302 | 0.0092 | 0.0105 | 0.0306 | 0.0168 | 1.33 |
| F b | 0.2585 | 0.5000 | 0.7315 | 0.0104 | 0.0126 | 0.0192 | 0.0141 | 1.11 |
| F a | 0.4008 | 0.0000 | 0.7889 | 0.0102 | 0.0131 | 0.0188 | 0.0140 | 1.11 |
| F b | 0.2798 | 0.5000 | 0.5465 | 0.0169 | 0.0245 | 0.0267 | 0.0227 | 1.79 |
| F b | 0.3072 | 0.5000 | 0.8976 | 0.0209 | 0.0291 | 0.0626 | 0.0375 | 2.96 |
| F a | 0.8209 | 0.0000 | 0.7273 | 0.0093 | 0.0100 | 0.0108 | 0.0100 | 0.79 |
| F a | 0.7362 | 0.0000 | 0.9142 | 0.0083 | 0.0123 | 0.0299 | 0.0168 | 1.33 |
| F b | 0.5843 | 0.5000 | 0.6305 | 0.0091 | 0.0115 | 0.0283 | 0.0163 | 1.29 |
| K a | 0.2529 | 0.0000 | 0.1466 | 0.0133 | 0.0184 | 0.0193 | 0.0170 | 1.34 |
| K a | 0.4870 | 0.0000 | 0.3813 | 0.0133 | 0.0137 | 0.0203 | 0.0158 | 1.25 |
| Ca a | 0.2439 | 0.0000 | 0.2991 | 0.0079 | 0.0081 | 0.0138 | 0.0099 | 0.78 |
| Ca b | 0.9965 | 0.5000 | 0.2270 | 0.0075 | 0.0104 | 0.0152 | 0.0110 | 0.87 |
| Ca b | 0.5161 | 0.5000 | 0.2226 | 0.0065 | 0.0089 | 0.0119 | 0.0091 | 0.72 |
| Ca a | 0.7544 | 0.0000 | 0.1450 | 0.0066 | 0.0077 | 0.0094 | 0.0079 | 0.62 |
| Ca b | 0.7061 | 0.5000 | 0.4762 | 0.0071 | 0.0116 | 0.0125 | 0.0104 | 0.82 |
| Ca a | 0.7406 | 0.0000 | 0.3106 | 0.0074 | 0.0075 | 0.0095 | 0.0081 | 0.64 |
| Ca a | 0.2164 | 0.0000 | 0.7923 | 0.0075 | 0.0079 | 0.0153 | 0.0102 | 0.81 |
| Ca b | 0.9376 | 0.5000 | 0.7224 | 0.0065 | 0.0090 | 0.0118 | 0.0091 | 0.72 |
| Ca b | 0.4640 | 0.5000 | 0.7253 | 0.0075 | 0.0106 | 0.0157 | 0.0113 | 0.89 |
| Ca a | 0.7004 | 0.0000 | 0.6437 | 0.0066 | 0.0079 | 0.0095 | 0.0080 | 0.63 |
| Ca b | 0.7465 | 0.5000 | 0.9795 | 0.0072 | 0.0114 | 0.0126 | 0.0104 | 0.82 |
| Ca a | 0.7167 | 0.0000 | 0.8112 | 0.0074 | 0.0078 | 0.0096 | 0.0083 | 0.65 |
| Rb a | 0.0009 | 0.0000 | 0.0575 | 0.0113 | 0.0154 | 0.0171 | 0.0146 | 1.15 |
| Rb a | 0.9801 | 0.0000 | 0.3979 | 0.0144 | 0.0215 | 0.0232 | 0.0197 | 1.56 |
| Rb a | 0.4606 | 0.0000 | 0.5524 | 0.0119 | 0.0151 | 0.0158 | 0.0143 | 1.13 |
| Rb a | 0.2038 | 0.0000 | 0.6348 | 0.0133 | 0.0174 | 0.0191 | 0.0166 | 1.31 |
| Rb a | 0.9822 | 0.0000 | 0.8861 | 0.0120 | 0.0122 | 0.0203 | 0.0148 | 1.17 |
| Rb a | 0.4790 | 0.0000 | 0.8987 | 0.0149 | 0.0263 | 0.0295 | 0.0235 | 1.86 |
| Au b | 0.2156 | 0.5000 | 0.4647 | 0.0163 | 0.0201 | 0.0302 | 0.0222 | 1.75 |
| Au b | 0.4739 | 0.5000 | 0.0558 | 0.0120 | 0.0140 | 0.0327 | 0.0196 | 1.55 |
| Au b | 0.9707 | 0.5000 | 0.5538 | 0.0121 | 0.0140 | 0.0322 | 0.0194 | 1.53 |
| Au b | 0.2513 | 0.5000 | 0.9809 | 0.0159 | 0.0204 | 0.0314 | 0.0226 | 1.78 |

| T (K) | Mean U of F | Mean U of K | Mean U of Ca | Mean U of Rb | Mean U of Au |
| --- | --- | --- | --- | --- | --- |
| 0 | 0.0045 | 0.0036 | 0.0024 | 0.0025 | 0.0019 |
| 100 | 0.0074 | 0.0063 | 0.0039 | 0.0062 | 0.0072 |
| 200 | 0.0122 | 0.0112 | 0.0066 | 0.0116 | 0.0140 |
| 300 | 0.0175 | 0.0164 | 0.0095 | 0.0173 | 0.0210 |
| 400 | 0.0229 | 0.0217 | 0.0124 | 0.0229 | 0.0279 |
| 600 | 0.0340 | 0.0323 | 0.0185 | 0.0343 | 0.0418 |
| 900 | 0.0507 | 0.0483 | 0.0276 | 0.0514 | 0.0627 |

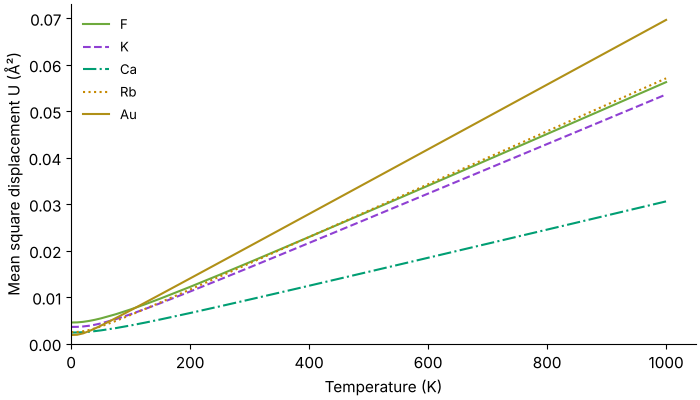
The harmonic mean square displacement along one direction in S23, averaged over directions and over each element's atoms. What remains at 0 K is zero-point motion.

### The strongest X-ray line, worked through

For 0 0 2, d = 11.3276 Å, so 2θ = 7.80° and sin θ/λ = 0.0441 per Å. Each element's sum is over its atoms in the calculated cell of 60, and holds their phases and thermal factors.

| Element | f (electrons) | Sum, real part | Imaginary part |
| --- | --- | --- | --- |
| F | 8.86 | −6.514 | 0.637 |
| K | 18.36 | −0.189 | −0.034 |
| Ca | 19.27 | −5.461 | 0.189 |
| Rb | 36.18 | 2.131 | −0.638 |
| Au | 78.16 | 3.410 | 0.603 |

Adding f times each sum gives |F| = 180.2 electrons. The line's strength is |F|² times the number of equivalent reflections, 2, times the Lorentz and polarisation factor (1 + cos²2θ)/(sin²θ·cos θ) = 429.5. Neutrons have the same form without the factor 1 + cos²2θ.

### Lines

From 2θ = 3.1° to 70°, 349 distinct reflections reach 1% of the strongest for X-rays or for neutrons. These are the 150 strongest. Reflections that overlap are listed apart.

| h k l | d (Å) | 2θ (°) | Equivalents | X-ray F (electrons) | X-ray strength (strongest = 100) | Neutron F (fm) | Neutron strength (strongest = 100) |
| --- | --- | --- | --- | --- | --- | --- | --- |
| 1 0 0 | 12.2682 | 7.20 | 2 | 101.0 | 36.9 | 14.6 | 9.9 |
| 0 0 2 | 11.3276 | 7.80 | 2 | 180.2 | 100.0 | 22.5 | 20.2 |
| 1 0 −1 | 10.8171 | 8.17 | 2 | 107.9 | 32.7 | 6.6 | 1.6 |
| 1 0 1 | 10.7591 | 8.21 | 2 | 106.6 | 31.6 | 3.9 | 0.6 |
| 1 0 −2 | 8.3492 | 10.59 | 2 | 111.3 | 20.6 | 3.8 | 0.3 |
| 1 0 2 | 8.2960 | 10.66 | 2 | 83.3 | 11.4 | 7.2 | 1.1 |
| 1 0 −3 | 6.4495 | 13.72 | 2 | 77.6 | 5.9 | 3.2 | 0.1 |
| 1 0 3 | 6.4127 | 13.80 | 2 | 66.5 | 4.3 | 9.8 | 1.2 |
| 0 0 4 | 5.6638 | 15.63 | 2 | 91.7 | 6.3 | 10.8 | 1.2 |
| 2 0 −2 | 5.4085 | 16.38 | 2 | 95.4 | 6.2 | 11.7 | 1.2 |
| 1 0 −4 | 5.1548 | 17.19 | 2 | 110.0 | 7.5 | 4.7 | 0.2 |
| 1 0 −5 | 4.2593 | 20.84 | 2 | 103.5 | 4.5 | 11.8 | 0.8 |
| 2 0 −4 | 4.1746 | 21.27 | 2 | 214.1 | 18.4 | 1.7 | 0.0 |
| 2 0 4 | 4.1480 | 21.40 | 2 | 163.1 | 10.5 | 9.4 | 0.5 |
| 3 0 0 | 4.0894 | 21.71 | 2 | 119.7 | 5.5 | 10.4 | 0.6 |
| 3 0 2 | 3.8386 | 23.15 | 2 | 108.7 | 4.0 | 14.0 | 0.9 |
| 2 0 5 | 3.6334 | 24.48 | 2 | 150.8 | 6.8 | 36.3 | 5.5 |
| 1 1 0 | 3.4047 | 26.15 | 4 | 113.0 | 6.6 | 26.8 | 5.3 |
| 0 1 2 | 3.3822 | 26.33 | 4 | 244.4 | 30.6 | 47.9 | 16.7 |
| 1 1 −1 | 3.3678 | 26.44 | 4 | 197.4 | 19.8 | 38.8 | 10.8 |
| 1 1 1 | 3.3660 | 26.46 | 4 | 222.0 | 25.0 | 40.5 | 11.8 |
| 3 0 −4 | 3.3256 | 26.79 | 2 | 142.9 | 5.0 | 28.4 | 2.8 |
| 3 0 4 | 3.3055 | 26.95 | 2 | 145.1 | 5.1 | 33.9 | 4.0 |
| 1 1 −2 | 3.2622 | 27.32 | 4 | 122.8 | 7.1 | 17.1 | 2.0 |
| 1 1 2 | 3.2590 | 27.34 | 4 | 135.5 | 8.7 | 19.7 | 2.6 |
| 2 0 −6 | 3.2247 | 27.64 | 2 | 569.9 | 75.0 | 65.4 | 14.2 |
| 2 0 6 | 3.2063 | 27.80 | 2 | 539.0 | 66.3 | 60.6 | 12.0 |
| 1 0 −7 | 3.1343 | 28.45 | 2 | 133.1 | 3.8 | 13.1 | 0.5 |
| 1 1 −3 | 3.1059 | 28.72 | 4 | 190.9 | 15.5 | 26.6 | 4.4 |
| 1 1 3 | 3.1017 | 28.76 | 4 | 222.7 | 21.0 | 32.9 | 6.7 |
| 4 0 0 | 3.0671 | 29.09 | 2 | 529.8 | 58.1 | 65.3 | 12.8 |
| 4 0 −1 | 3.0419 | 29.34 | 2 | 137.5 | 3.8 | 20.1 | 1.2 |
| 3 0 5 | 3.0262 | 29.49 | 2 | 163.5 | 5.4 | 32.3 | 3.1 |
| 0 1 4 | 3.0042 | 29.71 | 4 | 266.1 | 28.0 | 16.0 | 1.5 |
| 4 0 −2 | 2.9653 | 30.11 | 2 | 244.7 | 11.5 | 63.2 | 11.3 |
| 2 1 −2 | 2.9642 | 30.12 | 4 | 315.5 | 38.3 | 45.0 | 11.4 |
| 2 1 2 | 2.9594 | 30.17 | 4 | 270.2 | 28.0 | 36.5 | 7.5 |
| 4 0 2 | 2.9557 | 30.21 | 2 | 293.7 | 16.5 | 67.8 | 12.9 |
| 1 1 4 | 2.9157 | 30.64 | 4 | 135.6 | 6.8 | 22.8 | 2.8 |
| 1 1 −5 | 2.7242 | 32.85 | 4 | 172.3 | 9.5 | 13.5 | 0.9 |
| 1 1 5 | 2.7196 | 32.91 | 4 | 154.6 | 7.6 | 20.0 | 1.9 |
| 2 1 −4 | 2.7017 | 33.13 | 4 | 187.9 | 11.1 | 10.1 | 0.5 |
| 2 1 4 | 2.6944 | 33.22 | 4 | 180.6 | 10.2 | 9.7 | 0.4 |
| 3 1 0 | 2.6782 | 33.43 | 4 | 225.2 | 15.6 | 100.7 | 46.9 |
| 3 1 −1 | 2.6609 | 33.65 | 4 | 151.6 | 7.0 | 20.7 | 2.0 |
| 3 1 1 | 2.6583 | 33.69 | 4 | 133.9 | 5.4 | 22.2 | 2.2 |
| 3 1 −2 | 2.6088 | 34.35 | 4 | 141.1 | 5.8 | 22.1 | 2.2 |
| 0 1 6 | 2.5840 | 34.69 | 4 | 99.1 | 2.8 | 72.8 | 22.9 |
| 2 0 −8 | 2.5774 | 34.78 | 2 | 181.8 | 4.7 | 6.1 | 0.1 |
| 2 0 8 | 2.5649 | 34.95 | 2 | 181.9 | 4.6 | 7.1 | 0.1 |
| 2 1 −5 | 2.5445 | 35.24 | 4 | 63.6 | 1.1 | 52.2 | 11.5 |
| 2 1 5 | 2.5370 | 35.35 | 4 | 45.7 | 0.6 | 38.1 | 6.1 |
| 1 1 −6 | 2.5308 | 35.44 | 4 | 26.4 | 0.2 | 84.3 | 29.6 |
| 3 0 7 | 2.5299 | 35.45 | 2 | 190.6 | 4.9 | 26.2 | 1.4 |
| 3 1 −3 | 2.5275 | 35.49 | 4 | 228.0 | 14.0 | 44.5 | 8.2 |
| 1 1 6 | 2.5263 | 35.51 | 4 | 11.9 | 0.0 | 81.7 | 27.7 |
| 3 1 3 | 2.5208 | 35.59 | 4 | 191.8 | 9.9 | 37.9 | 5.9 |
| 1 0 −9 | 2.4690 | 36.36 | 2 | 86.5 | 1.0 | 45.0 | 4.0 |
| 5 0 0 | 2.4536 | 36.59 | 2 | 155.5 | 3.0 | 48.9 | 4.7 |
| 3 1 −4 | 2.4251 | 37.04 | 4 | 129.3 | 4.1 | 27.7 | 2.9 |
| 5 0 −2 | 2.4012 | 37.42 | 2 | 36.6 | 0.2 | 78.5 | 11.6 |
| 5 0 2 | 2.3949 | 37.53 | 2 | 70.5 | 0.6 | 85.0 | 13.5 |
| 4 0 −6 | 2.3881 | 37.63 | 2 | 114.5 | 1.6 | 58.0 | 6.3 |
| 2 1 −6 | 2.3851 | 37.68 | 4 | 44.2 | 0.5 | 32.7 | 4.0 |
| 2 1 6 | 2.3776 | 37.81 | 4 | 28.3 | 0.2 | 37.8 | 5.3 |
| 4 0 6 | 2.3732 | 37.88 | 2 | 141.6 | 2.3 | 62.2 | 7.1 |
| 1 1 −7 | 2.3478 | 38.31 | 4 | 192.2 | 8.4 | 55.2 | 11.0 |
| 1 1 7 | 2.3437 | 38.38 | 4 | 120.9 | 3.3 | 48.6 | 8.5 |
| 3 0 −8 | 2.3352 | 38.52 | 2 | 194.1 | 4.2 | 79.9 | 11.4 |
| 2 0 −9 | 2.3340 | 38.54 | 2 | 68.0 | 0.5 | 49.8 | 4.4 |
| 2 0 9 | 2.3235 | 38.72 | 2 | 49.6 | 0.3 | 52.9 | 5.0 |
| 3 0 8 | 2.3212 | 38.76 | 2 | 141.8 | 2.2 | 68.2 | 8.2 |
| 4 1 0 | 2.3191 | 38.80 | 4 | 12.2 | 0.0 | 52.9 | 9.9 |
| 3 1 −5 | 2.3098 | 38.96 | 4 | 214.4 | 10.1 | 52.6 | 9.7 |
| 4 1 −1 | 2.3082 | 38.99 | 4 | 80.6 | 1.4 | 53.1 | 9.9 |
| 4 1 1 | 2.3059 | 39.03 | 4 | 67.0 | 1.0 | 45.4 | 7.2 |
| 3 1 5 | 2.3013 | 39.11 | 4 | 224.5 | 11.0 | 47.4 | 7.8 |
| 4 1 −2 | 2.2742 | 39.60 | 4 | 187.1 | 7.4 | 41.2 | 5.8 |
| 4 1 2 | 2.2698 | 39.68 | 4 | 178.0 | 6.7 | 46.4 | 7.3 |
| 0 0 10 | 2.2655 | 39.76 | 2 | 171.4 | 3.1 | 68.9 | 8.0 |
| 1 0 10 | 2.2253 | 40.50 | 2 | 147.8 | 2.2 | 55.0 | 4.9 |
| 4 1 −3 | 2.2200 | 40.61 | 4 | 117.1 | 2.7 | 51.9 | 8.7 |
| 4 0 7 | 2.2191 | 40.62 | 2 | 74.0 | 0.5 | 49.7 | 4.0 |
| 4 1 3 | 2.2139 | 40.72 | 4 | 155.3 | 4.8 | 57.5 | 10.7 |
| 0 1 8 | 2.2123 | 40.75 | 4 | 328.8 | 21.5 | 110.3 | 39.3 |
| 4 1 −4 | 2.1498 | 41.99 | 4 | 301.2 | 16.9 | 119.0 | 43.4 |
| 4 1 4 | 2.1425 | 42.14 | 4 | 343.0 | 21.7 | 127.6 | 49.5 |
| 2 1 −8 | 2.0844 | 43.38 | 4 | 176.7 | 5.4 | 25.1 | 1.8 |
| 2 1 8 | 2.0778 | 43.52 | 4 | 158.5 | 4.3 | 18.0 | 0.9 |
| 4 1 −5 | 2.0685 | 43.73 | 4 | 99.0 | 1.7 | 46.3 | 6.1 |
| 4 1 5 | 2.0604 | 43.91 | 4 | 129.2 | 2.8 | 53.3 | 8.1 |
| 3 1 7 | 2.0591 | 43.94 | 4 | 190.2 | 6.1 | 21.2 | 1.3 |
| 1 1 −9 | 2.0258 | 44.70 | 4 | 203.0 | 6.7 | 47.1 | 6.1 |
| 1 1 9 | 2.0224 | 44.78 | 4 | 186.5 | 5.6 | 37.3 | 3.8 |
| 5 1 1 | 2.0084 | 45.11 | 4 | 199.9 | 6.3 | 38.8 | 4.1 |
| 4 1 −6 | 1.9804 | 45.78 | 4 | 68.8 | 0.7 | 63.7 | 10.7 |
| 4 1 6 | 1.9719 | 45.99 | 4 | 64.8 | 0.6 | 55.4 | 8.0 |
| 5 1 −3 | 1.9515 | 46.50 | 4 | 166.9 | 4.1 | 42.9 | 4.7 |
| 5 1 3 | 1.9464 | 46.63 | 4 | 208.1 | 6.4 | 44.4 | 5.0 |
| 6 0 −4 | 1.9272 | 47.12 | 2 | 245.4 | 4.3 | 56.4 | 4.0 |
| 0 1 10 | 1.9088 | 47.60 | 4 | 174.7 | 4.3 | 39.3 | 3.8 |
| 5 1 −4 | 1.9035 | 47.74 | 4 | 49.4 | 0.3 | 54.3 | 7.2 |
| 5 1 4 | 1.8972 | 47.91 | 4 | 47.9 | 0.3 | 45.4 | 5.0 |
| 4 1 −7 | 1.8895 | 48.12 | 4 | 76.6 | 0.8 | 50.5 | 6.2 |
| 0 0 12 | 1.8879 | 48.16 | 2 | 580.6 | 23.0 | 212.8 | 54.7 |
| 4 1 7 | 1.8808 | 48.35 | 4 | 152.0 | 3.1 | 68.3 | 11.2 |
| 6 0 5 | 1.8593 | 48.95 | 2 | 211.2 | 2.9 | 58.5 | 4.0 |
| 3 1 −9 | 1.8381 | 49.55 | 4 | 178.7 | 4.1 | 41.2 | 3.9 |
| 3 1 9 | 1.8304 | 49.78 | 4 | 197.9 | 5.0 | 39.4 | 3.6 |
| 2 1 −10 | 1.8254 | 49.92 | 4 | 245.9 | 7.6 | 69.8 | 11.1 |
| 2 1 10 | 1.8198 | 50.08 | 4 | 243.7 | 7.4 | 67.5 | 10.3 |
| 6 0 −6 | 1.8028 | 50.59 | 2 | 464.7 | 13.2 | 126.7 | 17.8 |
| 4 1 −8 | 1.7985 | 50.72 | 4 | 293.2 | 10.4 | 97.0 | 20.9 |
| 6 0 6 | 1.7932 | 50.88 | 2 | 393.8 | 9.3 | 108.9 | 13.1 |
| 4 1 8 | 1.7900 | 50.98 | 4 | 196.7 | 4.6 | 77.5 | 13.2 |
| 0 2 0 | 1.7719 | 51.54 | 2 | 667.6 | 26.0 | 304.5 | 100.0 |
| 6 1 −1 | 1.7664 | 51.71 | 4 | 126.7 | 1.9 | 45.7 | 4.5 |
| 6 1 1 | 1.7649 | 51.76 | 4 | 134.5 | 2.1 | 51.9 | 5.8 |
| 1 1 11 | 1.7608 | 51.88 | 4 | 218.2 | 5.5 | 36.5 | 2.8 |
| 6 1 −2 | 1.7513 | 52.19 | 4 | 238.8 | 6.5 | 60.8 | 7.8 |
| 6 1 2 | 1.7483 | 52.28 | 4 | 146.6 | 2.4 | 51.3 | 5.5 |
| 6 0 −7 | 1.7337 | 52.76 | 2 | 156.5 | 1.4 | 60.7 | 3.8 |
| 6 0 7 | 1.7236 | 53.09 | 2 | 222.9 | 2.7 | 76.5 | 6.0 |
| 4 1 −9 | 1.7098 | 53.56 | 4 | 103.7 | 1.2 | 75.0 | 11.4 |
| 4 1 9 | 1.7015 | 53.84 | 4 | 161.4 | 2.8 | 74.0 | 11.0 |
| 6 1 −4 | 1.6930 | 54.13 | 4 | 198.2 | 4.1 | 48.9 | 4.8 |
| 4 1 10 | 1.6167 | 56.91 | 4 | 170.6 | 2.7 | 48.5 | 4.3 |
| 4 0 −12 | 1.6124 | 57.08 | 2 | 409.7 | 7.8 | 74.4 | 5.1 |
| 4 0 12 | 1.6032 | 57.43 | 2 | 338.2 | 5.2 | 70.4 | 4.5 |
| 2 2 −6 | 1.5529 | 59.47 | 4 | 397.4 | 13.3 | 62.0 | 6.6 |
| 2 2 6 | 1.5509 | 59.56 | 4 | 375.7 | 11.9 | 56.6 | 5.5 |
| 7 0 7 | 1.5370 | 60.15 | 2 | 221.0 | 2.0 | 69.5 | 4.1 |
| 4 2 0 | 1.5343 | 60.27 | 4 | 368.4 | 11.1 | 59.4 | 5.9 |
| 4 2 −2 | 1.5211 | 60.85 | 4 | 158.3 | 2.0 | 54.8 | 5.0 |
| 4 2 2 | 1.5198 | 60.91 | 4 | 193.6 | 3.0 | 58.8 | 5.7 |
| 2 1 13 | 1.5133 | 61.20 | 4 | 119.4 | 1.1 | 52.2 | 4.5 |
| 6 1 −8 | 1.5054 | 61.56 | 4 | 200.5 | 3.1 | 82.7 | 11.2 |
| 5 1 10 | 1.5027 | 61.68 | 4 | 32.9 | 0.1 | 50.4 | 4.1 |
| 6 1 8 | 1.4978 | 61.90 | 4 | 157.7 | 1.9 | 65.6 | 7.0 |
| 0 1 14 | 1.4720 | 63.11 | 4 | 160.3 | 1.9 | 68.8 | 7.5 |
| 6 1 9 | 1.4447 | 64.44 | 4 | 165.7 | 1.9 | 67.3 | 6.9 |
| 2 1 −14 | 1.4333 | 65.02 | 4 | 213.4 | 3.2 | 61.0 | 5.6 |
| 5 2 −2 | 1.4258 | 65.40 | 4 | 30.2 | 0.1 | 70.3 | 7.4 |
| 5 2 2 | 1.4244 | 65.47 | 4 | 43.5 | 0.1 | 76.1 | 8.6 |
| 4 2 −6 | 1.4230 | 65.55 | 4 | 75.0 | 0.4 | 52.7 | 4.1 |
| 4 2 6 | 1.4198 | 65.71 | 4 | 95.4 | 0.6 | 57.5 | 4.9 |
| 3 2 −8 | 1.4116 | 66.15 | 4 | 128.5 | 1.1 | 70.3 | 7.3 |
| 3 2 8 | 1.4085 | 66.31 | 4 | 90.2 | 0.5 | 59.1 | 5.1 |
| 0 2 10 | 1.3957 | 66.99 | 4 | 117.4 | 0.9 | 66.7 | 6.4 |
| 3 1 −14 | 1.3876 | 67.44 | 4 | 128.9 | 1.1 | 55.3 | 4.4 |

## Limits

As a test, six supercells were drawn from the harmonic phonons' own distribution of displacements, with zero-point motion. This is the rms force that the harmonic constants miss in them, as a share of the whole, at the first of 100, 300 and 600 K where it passes 40%. The test's supercell is smaller than the phonons', and has harmonic constants of its own. A large share need not shift an element's mean frequency much.

| T (K) | All atoms of S23 | F | K | Ca | Rb | Au |
| --- | --- | --- | --- | --- | --- | --- |
| 300 | 31% | 31% | 44% | 32% | 35% | 27% |
| 600 | 51% | 51% | 54% | 54% | 52% | 36% |

Texture, absorption, anomalous scattering and diffuse scattering are left out. The peaks' angles have no error bar, since the learned potential's relaxed structure is too far from DFT's for their lines to be compared. Each ordering is periodic, so lines that come only from its order would be weaker, broader or absent in a disordered sample. For these phonons DFT's structure of S23 was relaxed afresh in the learned potential, which changed it by 1.0% in volume and up to 0.83 Å in an atom's place. Only the thermal motion and expansion come from the result, which can differ from the search's structure too. In the learned potential S23 doesn't keep DFT's structure (Pm). Relaxed and then shaken, it falls by a further 0.6 meV per atom to a distorted one (P1), and its phonons are those of that structure. In S23 51% of the rms force at 600 K isn't harmonic, so its values at that temperature and above are rough. For K in S23 44% of the rms force isn't harmonic at 300 K, so that element's motion is rough from there. No separate long-range electric term is added to the phonons, so the splitting of longitudinal from transverse optical modes is missing at Γ and rough near it. The thermal strain of S23 has less symmetry than DFT's Pm, and is averaged over that group. The part left out reaches 0.09% in one direction, against 0.86% for the whole strain, and would split some lines if it were real.
